# The search for the structures of BaTi4Ge8

BaTi4Ge8 is treated as an alloy, with no charges. A search relaxed 35671 starts, in cells of up to 52 atoms, and found 3517 distinct states, numbered from the lowest. These energies come from a learned interatomic potential, not from DFT, and are for static structures at zero pressure. They are in meV per atom above the lowest state. A structure is given by its space group, its conventional cell in Å and degrees, and one atom of each site, with its Wyckoff position and fractional coordinates. Wave vectors and meshes refer to the primitive cell that was calculated, which isn't always the one printed. An atom's neighbours are those within 1.2 times the distance of its nearest, with each distance scaled by the two atoms' covalent radii, and any within the sum of those radii.

## The course of the search

Of the states, 1 lies within 5 meV/atom of the lowest, 3 within 10, 31 within 25, 303 within 50 and 1682 within 100. After the first search, 3 more lineages each began from starts of their own, and then all were merged. Before the merger the first search ended at +0.3 meV/atom, and the others at 0.0, +56.4 and +36.7. No start reached the lowest state directly: it came from changing or reordering another. Within 50 meV/atom of it, starts reached 303 states, 156 of them only once and 32 twice. By the Chao1 estimate about 366 more in that range were missed.

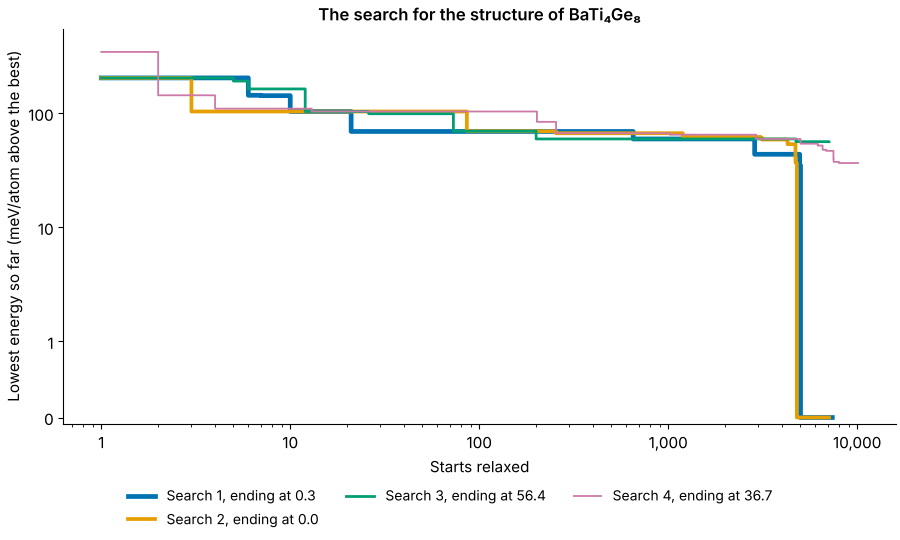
The lowest energy against the number of starts in 4 independent searches, which ended at 0.3, 0.0, 56.4 and 36.7 meV/atom above the lowest state. The curves use each state's final energy, so a curve can fall below the end that its search recorded. They were then merged, and 3,960 more starts, not shown, found nothing lower. The energy axis is linear up to 1 meV/atom and logarithmic above.

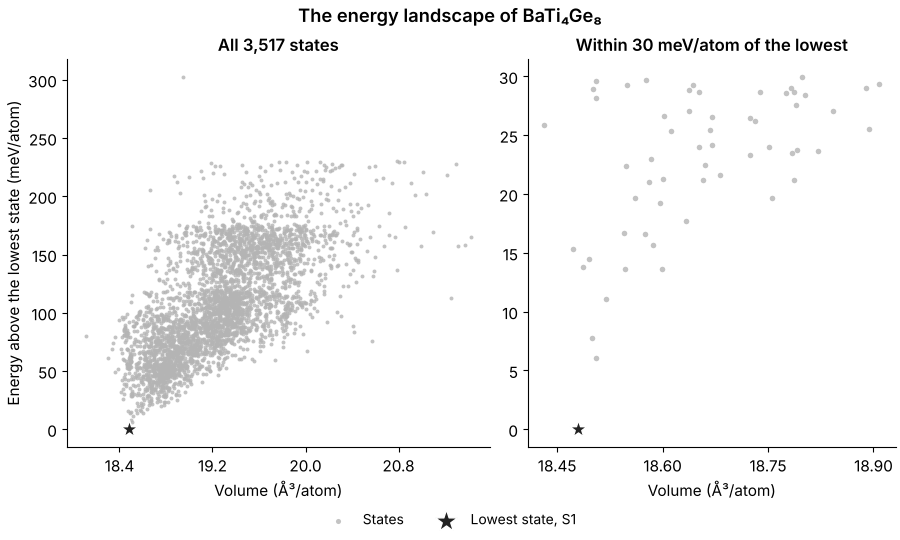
The energy and volume of the 3,517 states that the search relaxed fully, of which 58 lie within 30 meV/atom of the lowest. The lowest, S1, has space group Amm2 and 18.48 Å³/atom. Only the lower starts were followed to the end, so high states are under-counted.

## The low-lying structures

S1, with 26 atoms in the cell that was calculated:
Amm2; a 7.282, b 3.691, c 35.754, α 90.0, β 90.0, γ 90.0
Ba 2b 0.500 0.000 0.248
Ba 2a 0.000 0.000 0.286
Ti 2b 0.500 0.500 0.142
Ti 4c 0.748 0.000 0.446
Ti 2b 0.500 0.500 0.392
Ti 4c 0.751 0.000 0.026
Ti 2a 0.000 0.500 0.140
Ti 2a 0.000 0.500 0.386
Ge 4c 0.756 0.000 0.163
Ge 2b 0.500 0.500 0.462
Ge 4c 0.686 0.500 0.326
Ge 4c 0.821 0.500 0.209
Ge 4c 0.746 0.000 0.372
Ge 2b 0.500 0.500 0.010
Ge 2b 0.500 0.000 0.085
Ge 4c 0.749 0.500 0.084
Ge 2a 0.000 0.500 0.458
Ge 2a 0.000 0.500 0.008
Ge 2a 0.000 0.000 0.084
Ba has 8 neighbours at 3.27–3.88 Å (uncounted ones from 3.55); Ti has 11 to 14 neighbours at 2.51–4.22 Å (uncounted ones from 3.14); Ge has 7 to 9 neighbours at 2.51–3.61 Å (uncounted ones from 3.21).
Volume 18.48 Å³/atom. Energy 0.0 meV/atom.

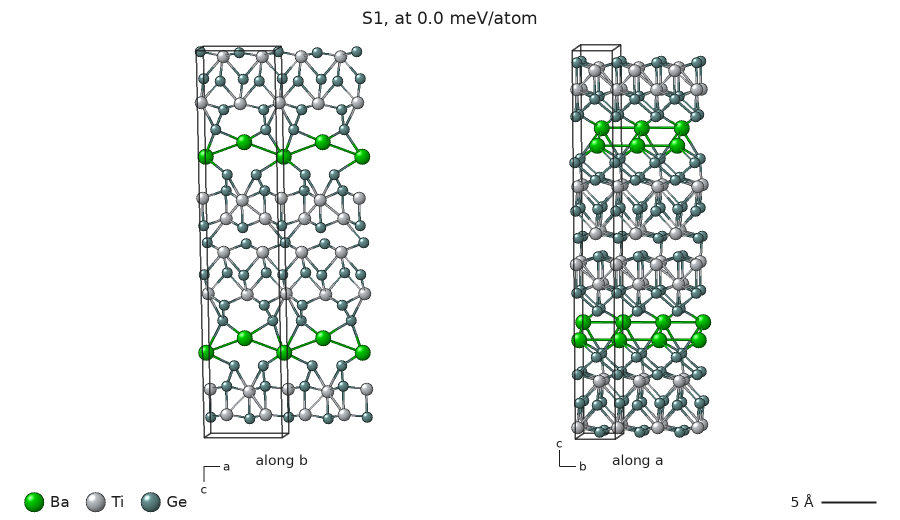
S1, at 0.0 meV/atom, seen along b (left) and along a (right), with its conventional cell outlined.

S2, with 39 atoms in the cell that was calculated:
Cm; a 35.541, b 3.705, c 10.962, α 90.0, β 90.3, γ 90.0
Ba 2a 0.177 0.500 0.989
Ba 2a 0.157 0.500 0.333
Ba 2a 0.139 0.500 0.680
Ti 2a 0.281 0.000 0.997
Ti 2a 0.478 0.000 0.166
Ti 2a 0.033 0.000 0.005
Ti 2a 0.397 0.500 0.167
Ti 2a 0.283 0.000 0.337
Ti 2a 0.478 0.000 0.500
Ti 2a 0.037 0.000 0.330
Ti 2a 0.399 0.500 0.500
Ti 2a 0.284 0.000 0.661
Ti 2a 0.478 0.000 0.838
Ti 2a 0.038 0.000 0.672
Ti 2a 0.398 0.500 0.833
Ge 2a 0.264 0.500 0.168
Ge 2a 0.462 0.500 0.001
Ge 2a 0.101 0.000 0.135
Ge 2a 0.219 0.000 0.185
Ge 2a 0.053 0.500 0.166
Ge 2a 0.413 0.000 0.001
Ge 2a 0.339 0.500 0.998
Ge 2a 0.339 0.000 0.166
Ge 2a 0.260 0.500 0.500
Ge 2a 0.465 0.500 0.333
Ge 2a 0.096 0.000 0.486
Ge 2a 0.213 0.000 0.534
Ge 2a 0.050 0.500 0.501
Ge 2a 0.415 0.000 0.333
Ge 2a 0.340 0.500 0.334
Ge 2a 0.341 0.000 0.499
Ge 2a 0.261 0.500 0.825
Ge 2a 0.466 0.500 0.669
Ge 2a 0.099 0.000 0.888
Ge 2a 0.215 0.000 0.774
Ge 2a 0.052 0.500 0.841
Ge 2a 0.416 0.000 0.668
Ge 2a 0.340 0.500 0.665
Ge 2a 0.339 0.000 0.832
Ba has 8 neighbours at 3.20–3.86 Å (uncounted ones from 3.44); Ti has 10 to 14 neighbours at 2.51–4.14 Å (uncounted ones from 3.13); Ge has 6 to 9 neighbours at 2.45–3.65 Å (uncounted ones from 3.21).
Volume 18.51 Å³/atom. Energy +6.1 meV/atom.

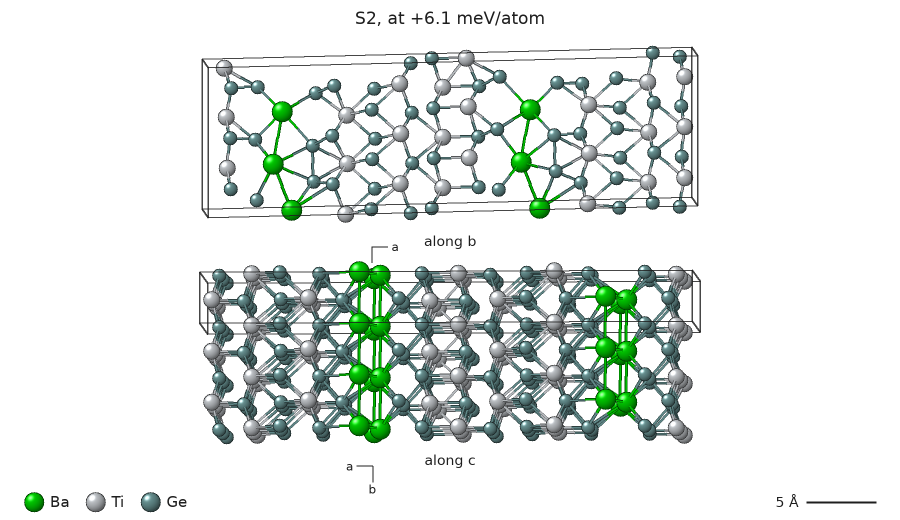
S2, at +6.1 meV/atom, seen along b (above) and along c (below), with its conventional cell outlined.

S3, with 26 atoms in the cell that was calculated:
Imm2; a 3.704, b 7.344, c 35.368, α 90.0, β 90.0, γ 90.0
Ba 2b 0.000 0.500 0.260
Ba 2a 0.000 0.000 0.288
Ti 2a 0.500 0.500 0.402
Ti 2b 0.500 0.000 0.093
Ti 4d 0.000 0.745 0.156
Ti 4d 0.500 0.252 0.017
Ti 2b 0.500 0.000 0.399
Ti 2a 0.500 0.500 0.099
Ge 4d 0.000 0.745 0.379
Ge 4d 0.000 0.251 0.084
Ge 4d 0.500 0.782 0.216
Ge 4d 0.500 0.315 0.333
Ge 2b 0.500 0.000 0.165
Ge 2a 0.000 0.000 0.033
Ge 4d 0.500 0.751 0.458
Ge 2b 0.000 0.500 0.459
Ge 2a 0.500 0.500 0.174
Ge 2b 0.000 0.500 0.034
Ge 2a 0.000 0.000 0.458
Ba has 8 or 12 neighbours at 3.18–3.80 Å (uncounted ones from 3.53); Ti has 12 to 14 neighbours at 2.52–4.34 Å (uncounted ones from 3.30); Ge has 7 to 9 neighbours at 2.43–3.71 Å (uncounted ones from 3.20).
Volume 18.50 Å³/atom. Energy +7.8 meV/atom.

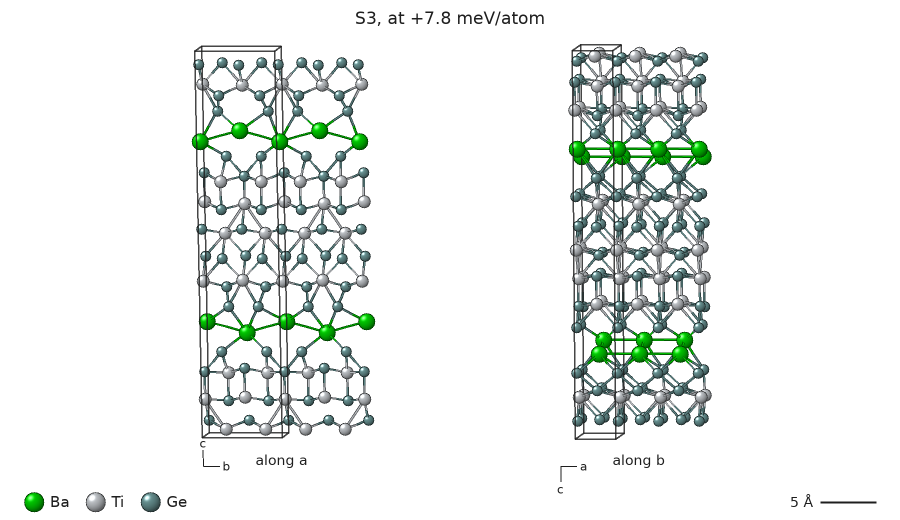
S3, at +7.8 meV/atom, seen along a (left) and along b (right), with its conventional cell outlined.

S4, with 39 atoms in the cell that was calculated:
Amm2; a 11.053, b 3.715, c 35.179, α 90.0, β 90.0, γ 90.0
Ba 4c 0.825 0.500 0.256
Ba 2b 0.500 0.500 0.278
Ti 4c 0.831 0.000 0.140
Ti 4c 0.834 0.000 0.444
Ti 4c 0.667 0.500 0.382
Ti 4c 0.667 0.500 0.022
Ti 2b 0.500 0.000 0.137
Ti 2b 0.500 0.000 0.441
Ti 2a 0.000 0.500 0.383
Ti 2a 0.000 0.500 0.023
Ge 4c 0.663 0.500 0.161
Ge 4c 0.667 0.500 0.455
Ge 4c 0.681 0.000 0.323
Ge 4c 0.623 0.000 0.207
Ge 4c 0.837 0.000 0.371
Ge 4c 0.833 0.000 0.006
Ge 4c 0.667 0.000 0.081
Ge 4c 0.833 0.500 0.082
Ge 2b 0.500 0.000 0.367
Ge 2b 0.500 0.000 0.005
Ge 2b 0.500 0.500 0.080
Ge 2a 0.000 0.500 0.158
Ge 2a 0.000 0.500 0.456
Ge 2a 0.000 0.000 0.321
Ge 2a 0.000 0.000 0.204
Ge 2a 0.000 0.000 0.082
Ba has 10 or 12 neighbours at 3.16–3.86 Å (uncounted ones from 3.52); Ti has 11 to 14 neighbours at 2.56–4.10 Å (uncounted ones from 3.29); Ge has 6 to 9 neighbours at 2.41–3.81 Å (uncounted ones from 3.23).
Volume 18.52 Å³/atom. Energy +11.0 meV/atom.

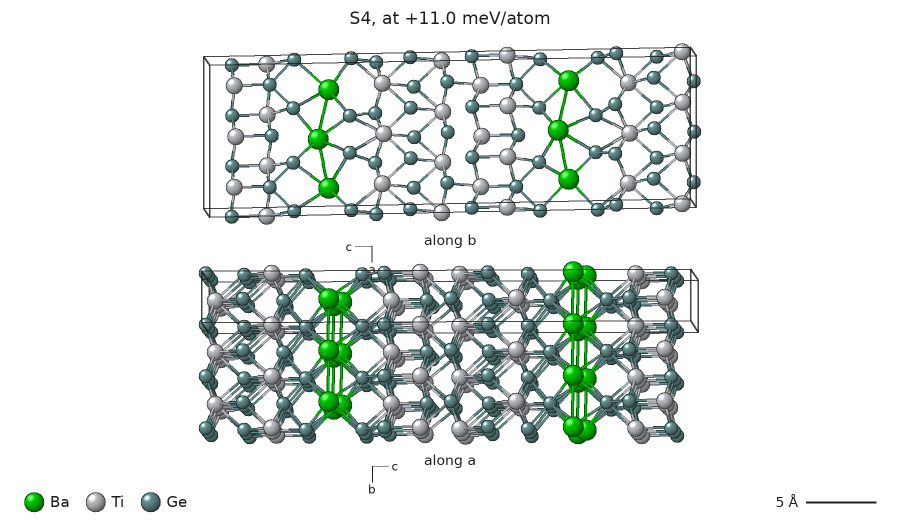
S4, at +11.0 meV/atom, seen along b (above) and along a (below), with its conventional cell outlined.

S5, with 52 atoms in the cell that was calculated:
P1; a 3.692, b 7.340, c 35.597, α 91.3, β 90.0, γ 90.0
Ba 0.486 0.279 0.784
Ba 0.487 0.782 0.813
Ba 0.987 0.759 0.279
Ba 0.985 0.230 0.323
Ti 0.987 0.294 0.926
Ti 0.986 0.762 0.619
Ti 0.486 0.024 0.681
Ti 0.985 0.005 0.542
Ti 0.987 0.794 0.923
Ti 0.986 0.262 0.624
Ti 0.486 0.513 0.681
Ti 0.985 0.501 0.542
Ti 0.485 0.740 0.428
Ti 0.488 0.313 0.116
Ti 0.989 0.583 0.178
Ti 0.488 0.558 0.040
Ti 0.485 0.242 0.425
Ti 0.488 0.817 0.121
Ti 0.988 0.070 0.181
Ti 0.488 0.055 0.039
Ge 0.487 0.047 0.903
Ge 0.486 0.012 0.609
Ge 0.986 0.992 0.741
Ge 0.987 0.103 0.857
Ge 0.986 0.769 0.689
Ge 0.485 0.755 0.558
Ge 0.488 0.300 0.982
Ge 0.988 0.049 0.981
Ge 0.487 0.537 0.903
Ge 0.486 0.509 0.609
Ge 0.986 0.557 0.741
Ge 0.987 0.471 0.857
Ge 0.986 0.270 0.699
Ge 0.485 0.255 0.559
Ge 0.488 0.800 0.981
Ge 0.988 0.552 0.981
Ge 0.985 0.496 0.404
Ge 0.988 0.565 0.106
Ge 0.988 0.369 0.238
Ge 0.485 0.561 0.357
Ge 0.488 0.335 0.186
Ge 0.988 0.307 0.056
Ge 0.985 0.747 0.484
Ge 0.485 0.496 0.483
Ge 0.985 0.982 0.405
Ge 0.988 0.063 0.108
Ge 0.488 0.096 0.243
Ge 0.485 0.911 0.359
Ge 0.488 0.818 0.196
Ge 0.988 0.810 0.057
Ge 0.985 0.247 0.483
Ge 0.485 0.998 0.483
Ba has 8 to 12 neighbours at 3.18–4.22 Å (uncounted ones from 3.48); Ti has 9 to 14 neighbours at 2.49–4.34 Å (uncounted ones from 3.31); Ge has 5 to 10 neighbours at 2.43–3.71 Å (uncounted ones from 2.61).
Volume 18.55 Å³/atom. Energy +13.6 meV/atom.

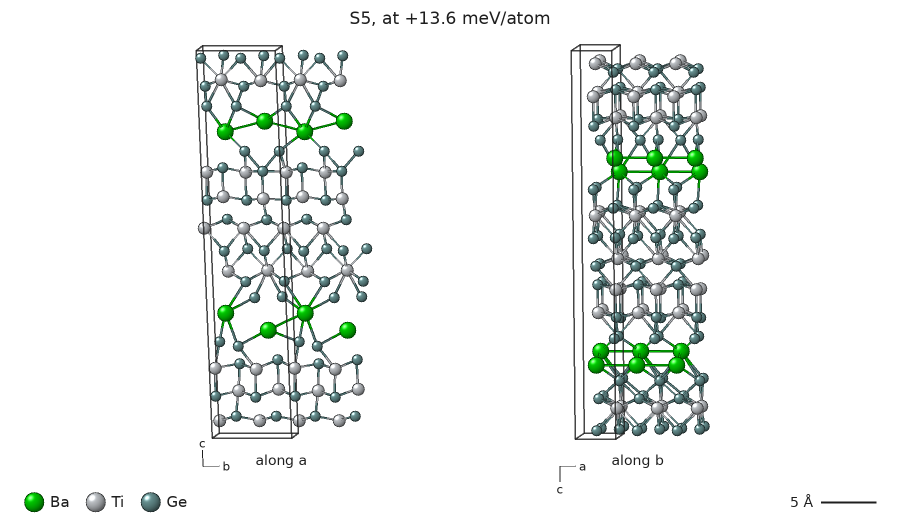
S5, at +13.6 meV/atom, seen along a (left) and along b (right), with its conventional cell outlined.

S6, with 52 atoms in the cell that was calculated:
Cm; a 35.922, b 3.690, c 14.598, α 90.0, β 91.4, γ 90.0
Ba 2a 0.264 0.500 0.732
Ba 2a 0.229 0.500 0.987
Ba 2a 0.272 0.500 0.226
Ba 2a 0.223 0.500 0.479
Ti 2a 0.371 0.000 0.736
Ti 2a 0.068 0.500 0.869
Ti 2a 0.121 0.000 0.748
Ti 2a 0.487 0.500 0.867
Ti 2a 0.375 0.000 0.984
Ti 2a 0.066 0.500 0.621
Ti 2a 0.124 0.000 0.504
Ti 2a 0.486 0.500 0.617
Ti 2a 0.371 0.000 0.235
Ti 2a 0.065 0.500 0.372
Ti 2a 0.124 0.000 0.256
Ti 2a 0.486 0.500 0.367
Ti 2a 0.372 0.000 0.487
Ti 2a 0.065 0.500 0.124
Ti 2a 0.129 0.000 0.000
Ti 2a 0.487 0.500 0.117
Ge 2a 0.351 0.500 0.862
Ge 2a 0.051 0.000 0.745
Ge 2a 0.187 0.000 0.830
Ge 2a 0.305 0.000 0.891
Ge 2a 0.142 0.500 0.872
Ge 2a 0.003 0.500 0.743
Ge 2a 0.428 0.500 0.739
Ge 2a 0.429 0.000 0.863
Ge 2a 0.349 0.500 0.608
Ge 2a 0.052 0.000 0.496
Ge 2a 0.186 0.000 0.639
Ge 2a 0.302 0.000 0.573
Ge 2a 0.138 0.500 0.629
Ge 2a 0.003 0.500 0.494
Ge 2a 0.431 0.500 0.988
Ge 2a 0.428 0.000 0.614
Ge 2a 0.350 0.500 0.363
Ge 2a 0.053 0.000 0.247
Ge 2a 0.186 0.500 0.270
Ge 2a 0.303 0.000 0.396
Ge 2a 0.136 0.500 0.386
Ge 2a 0.003 0.500 0.244
Ge 2a 0.428 0.500 0.239
Ge 2a 0.428 0.000 0.364
Ge 2a 0.352 0.500 0.104
Ge 2a 0.056 0.000 0.995
Ge 2a 0.189 0.000 0.141
Ge 2a 0.306 0.000 0.068
Ge 2a 0.136 0.500 0.124
Ge 2a 0.006 0.500 0.992
Ge 2a 0.428 0.500 0.489
Ge 2a 0.430 0.000 0.114
Ba has 8 or 11 neighbours at 3.17–4.12 Å (uncounted ones from 3.52, among them Ti); Ti has 11 to 14 neighbours at 2.51–4.26 Å (uncounted ones from 3.31); Ge has 5 to 10 neighbours at 2.49–3.71 Å (uncounted ones from 2.66).
Volume 18.60 Å³/atom. Energy +13.6 meV/atom.

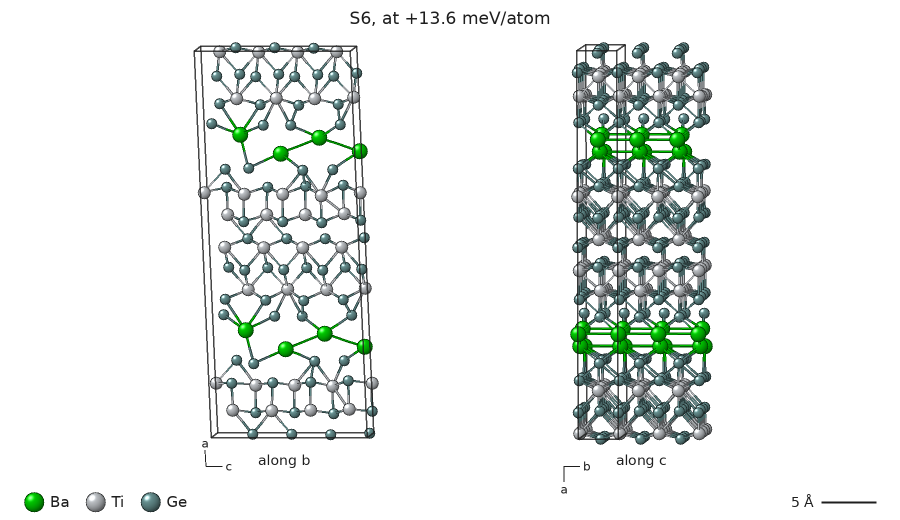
S6, at +13.6 meV/atom, seen along b (left) and along c (right), with its conventional cell outlined.

S7, with 13 atoms in the cell that was calculated:
Amm2; a 3.691, b 3.730, c 34.914, α 90.0, β 90.0, γ 90.0
Ba 2a 0.000 0.000 0.236
Ti 2a 0.000 0.500 0.361
Ti 2a 0.000 0.500 0.058
Ti 2b 0.500 0.000 0.119
Ti 2b 0.500 0.000 0.478
Ge 2b 0.500 0.000 0.341
Ge 2b 0.500 0.000 0.046
Ge 2b 0.500 0.500 0.179
Ge 2b 0.500 0.500 0.295
Ge 2a 0.000 0.500 0.132
Ge 2a 0.000 0.500 0.495
Ge 2b 0.500 0.500 0.419
Ge 2a 0.000 0.000 0.419
Ba has 12 neighbours at 3.31–3.73 Å; Ti has 11 to 13 neighbours at 2.56–3.69 Å (uncounted ones from 3.69); Ge has 6 to 9 neighbours at 2.45–3.33 Å (uncounted ones from 3.24).
Volume 18.49 Å³/atom. Energy +13.8 meV/atom.

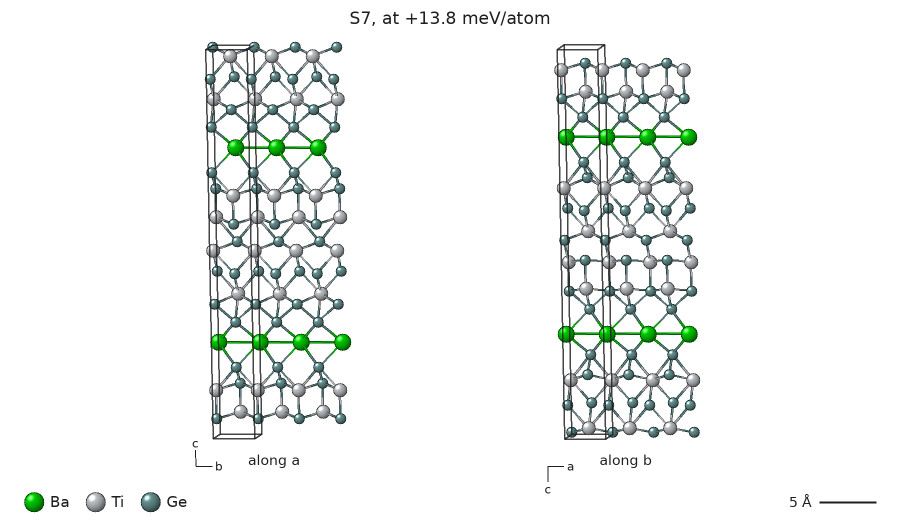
S7, at +13.8 meV/atom, seen along a (left) and along b (right), with its conventional cell outlined.

S8, with 52 atoms in the cell that was calculated:
Cm; a 71.667, b 3.681, c 7.317, α 90.0, β 94.7, γ 90.0
Ba 2a 0.725 0.000 0.673
Ba 2a 0.975 0.000 0.968
Ba 2a 0.707 0.000 0.156
Ba 2a 0.956 0.000 0.454
Ti 2a 0.652 0.500 0.609
Ti 2a 0.555 0.500 0.780
Ti 2a 0.772 0.000 0.547
Ti 2a 0.595 0.000 0.817
Ti 2a 0.902 0.500 0.910
Ti 2a 0.807 0.500 0.588
Ti 2a 0.528 0.000 0.511
Ti 2a 0.845 0.000 0.616
Ti 2a 0.653 0.500 0.111
Ti 2a 0.555 0.500 0.284
Ti 2a 0.769 0.000 0.076
Ti 2a 0.595 0.000 0.312
Ti 2a 0.903 0.500 0.412
Ti 2a 0.806 0.500 0.081
Ti 2a 0.525 0.000 0.008
Ti 2a 0.846 0.000 0.115
Ge 2a 0.664 0.000 0.863
Ge 2a 0.563 0.000 0.539
Ge 2a 0.742 0.500 0.013
Ge 2a 0.687 0.500 0.818
Ge 2a 0.772 0.500 0.812
Ge 2a 0.587 0.500 0.558
Ge 2a 0.624 0.000 0.587
Ge 2a 0.624 0.500 0.839
Ge 2a 0.914 0.000 0.676
Ge 2a 0.802 0.000 0.834
Ge 2a 0.995 0.500 0.670
Ge 2a 0.937 0.500 0.760
Ge 2a 0.518 0.500 0.749
Ge 2a 0.834 0.500 0.858
Ge 2a 0.874 0.000 0.888
Ge 2a 0.874 0.500 0.639
Ge 2a 0.664 0.000 0.375
Ge 2a 0.561 0.000 0.037
Ge 2a 0.746 0.500 0.356
Ge 2a 0.687 0.500 0.464
Ge 2a 0.781 0.500 0.319
Ge 2a 0.586 0.500 0.057
Ge 2a 0.625 0.000 0.088
Ge 2a 0.624 0.500 0.336
Ge 2a 0.913 0.000 0.163
Ge 2a 0.812 0.000 0.339
Ge 2a 0.995 0.500 0.299
Ge 2a 0.937 0.500 0.117
Ge 2a 0.518 0.500 0.257
Ge 2a 0.838 0.500 0.359
Ge 2a 0.875 0.000 0.389
Ge 2a 0.874 0.500 0.138
Ba has 8 to 10 neighbours at 3.25–3.90 Å (uncounted ones from 3.51); Ti has 11 to 14 neighbours at 2.51–4.24 Å (uncounted ones from 3.14); Ge has 6 to 10 neighbours at 2.51–3.63 Å (uncounted ones from 2.75).
Volume 18.50 Å³/atom. Energy +14.5 meV/atom.

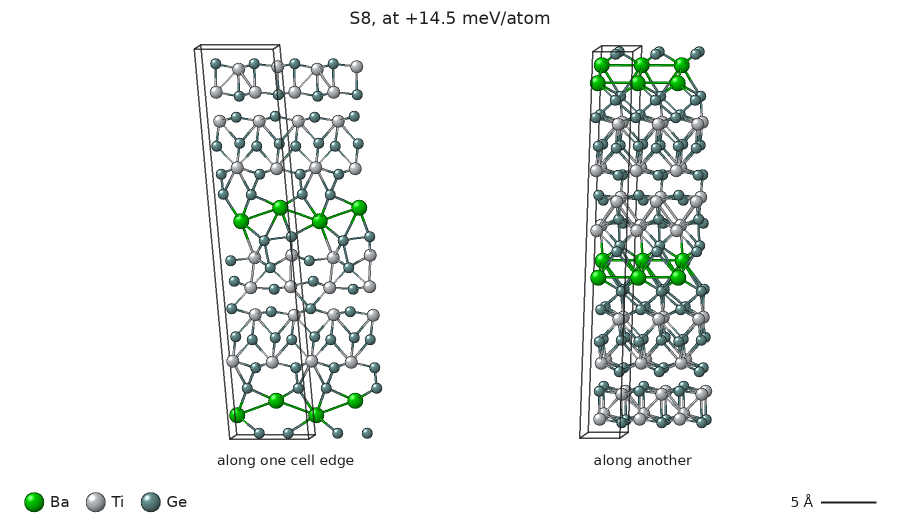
S8, at +14.5 meV/atom, seen along one cell edge (left) and along another (right), with its smallest cell outlined.

S9, with 13 atoms in the cell that was calculated:
Amm2; a 3.687, b 3.725, c 34.971, α 90.0, β 90.0, γ 90.0
Ba 2a 0.000 0.500 0.157
Ti 2a 0.000 0.000 0.281
Ti 2b 0.500 0.000 0.479
Ti 2a 0.000 0.000 0.039
Ti 2b 0.500 0.500 0.398
Ge 2b 0.500 0.500 0.261
Ge 2a 0.000 0.500 0.466
Ge 2b 0.500 0.000 0.099
Ge 2b 0.500 0.000 0.215
Ge 2b 0.500 0.500 0.053
Ge 2a 0.000 0.000 0.416
Ge 2a 0.000 0.500 0.339
Ge 2b 0.500 0.000 0.339
Ba has 12 neighbours at 3.31–3.73 Å; Ti has 11 to 13 neighbours at 2.56–3.69 Å (uncounted ones from 3.69); Ge has 6 to 9 neighbours at 2.45–3.33 Å (uncounted ones from 3.24).
Volume 18.47 Å³/atom. Energy +15.3 meV/atom.

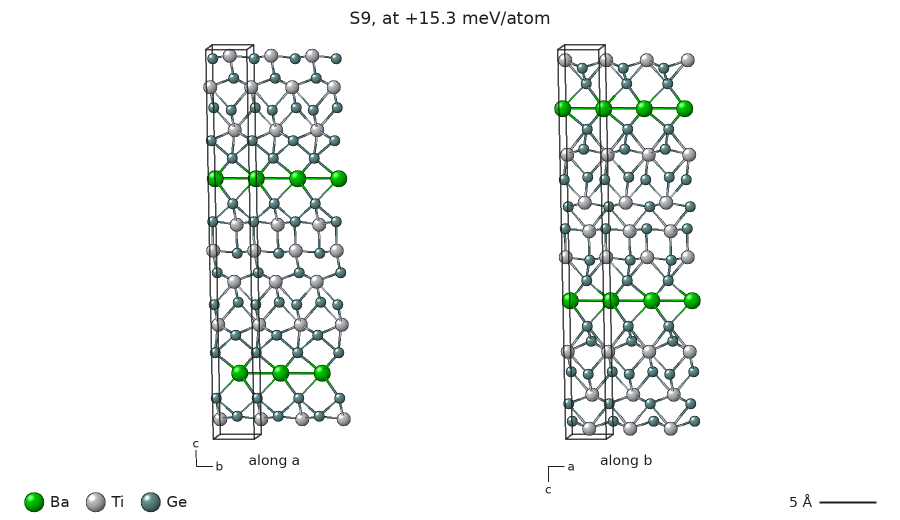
S9, at +15.3 meV/atom, seen along a (left) and along b (right), with its conventional cell outlined.

S10, with 52 atoms in the cell that was calculated:
Cm; a 71.547, b 3.693, c 7.337, α 90.0, β 94.4, γ 90.0
Ba 2a 0.819 0.500 0.697
Ba 2a 0.805 0.500 0.187
Ba 2a 0.572 0.500 0.856
Ba 2a 0.549 0.500 0.367
Ti 2a 0.749 0.000 0.644
Ti 2a 0.900 0.000 0.756
Ti 2a 0.871 0.500 0.980
Ti 2a 0.940 0.000 0.037
Ti 2a 0.750 0.000 0.146
Ti 2a 0.902 0.000 0.258
Ti 2a 0.871 0.500 0.491
Ti 2a 0.940 0.000 0.537
Ti 2a 0.997 0.500 0.830
Ti 2a 0.653 0.500 0.572
Ti 2a 0.622 0.000 0.803
Ti 2a 0.692 0.500 0.853
Ti 2a 0.998 0.500 0.330
Ti 2a 0.653 0.500 0.075
Ti 2a 0.622 0.000 0.298
Ti 2a 0.692 0.500 0.351
Ge 2a 0.760 0.500 0.408
Ge 2a 0.907 0.500 0.011
Ge 2a 0.841 0.000 0.995
Ge 2a 0.783 0.000 0.486
Ge 2a 0.862 0.000 0.729
Ge 2a 0.932 0.500 0.780
Ge 2a 0.721 0.500 0.624
Ge 2a 0.721 0.000 0.373
Ge 2a 0.760 0.500 0.898
Ge 2a 0.907 0.500 0.513
Ge 2a 0.841 0.000 0.431
Ge 2a 0.783 0.000 0.854
Ge 2a 0.867 0.000 0.232
Ge 2a 0.932 0.500 0.281
Ge 2a 0.721 0.500 0.124
Ge 2a 0.721 0.000 0.875
Ge 2a 0.509 0.500 0.595
Ge 2a 0.658 0.000 0.828
Ge 2a 0.591 0.000 0.539
Ge 2a 0.532 0.000 0.678
Ge 2a 0.618 0.500 0.556
Ge 2a 0.684 0.000 0.597
Ge 2a 0.969 0.000 0.808
Ge 2a 0.970 0.500 0.558
Ge 2a 0.509 0.500 0.080
Ge 2a 0.658 0.000 0.327
Ge 2a 0.592 0.500 0.270
Ge 2a 0.533 0.000 0.028
Ge 2a 0.616 0.500 0.037
Ge 2a 0.683 0.000 0.095
Ge 2a 0.970 0.000 0.308
Ge 2a 0.970 0.500 0.060
Ba has 8 to 12 neighbours at 3.18–4.21 Å (uncounted ones from 3.45, among them Ti); Ti has 12 to 14 neighbours at 2.52–4.34 Å (uncounted ones from 3.31); Ge has 5 to 10 neighbours at 2.43–3.71 Å (uncounted ones from 2.66).
Volume 18.59 Å³/atom. Energy +15.7 meV/atom.

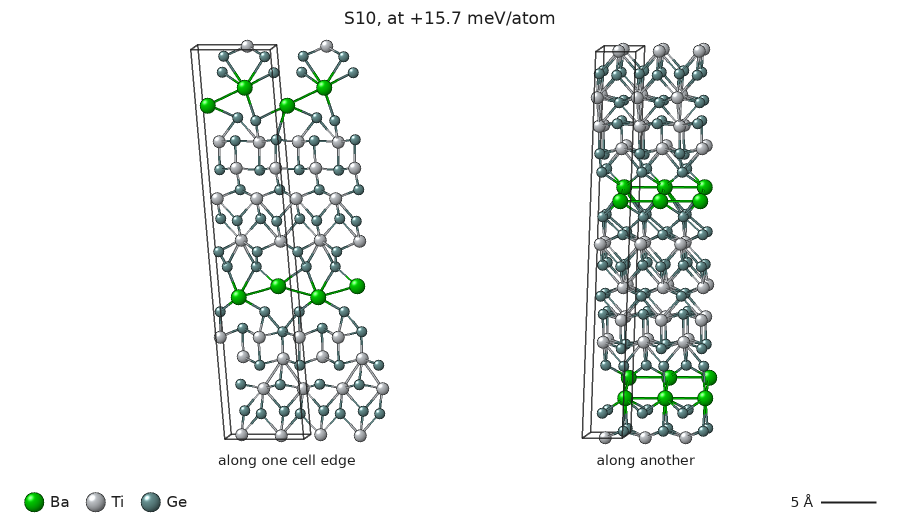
S10, at +15.7 meV/atom, seen along one cell edge (left) and along another (right), with its smallest cell outlined.

S11, with 52 atoms in the cell that was calculated:
Cm; a 71.302, b 3.695, c 7.341, α 90.0, β 92.9, γ 90.0
Ba 2a 0.035 0.500 0.623
Ba 2a 0.020 0.500 0.116
Ba 2a 0.288 0.500 0.499
Ba 2a 0.269 0.500 0.990
Ti 2a 0.092 0.500 0.421
Ti 2a 0.439 0.000 0.824
Ti 2a 0.467 0.500 0.589
Ti 2a 0.150 0.000 0.681
Ti 2a 0.092 0.500 0.880
Ti 2a 0.439 0.000 0.327
Ti 2a 0.470 0.500 0.090
Ti 2a 0.149 0.000 0.177
Ti 2a 0.341 0.000 0.526
Ti 2a 0.189 0.500 0.697
Ti 2a 0.216 0.000 0.462
Ti 2a 0.399 0.500 0.806
Ti 2a 0.342 0.000 0.027
Ti 2a 0.189 0.500 0.201
Ti 2a 0.219 0.000 0.963
Ti 2a 0.399 0.500 0.305
Ge 2a 0.060 0.000 0.356
Ge 2a 0.431 0.500 0.572
Ge 2a 0.499 0.500 0.805
Ge 2a 0.080 0.000 0.645
Ge 2a 0.476 0.000 0.841
Ge 2a 0.157 0.500 0.431
Ge 2a 0.120 0.000 0.413
Ge 2a 0.121 0.500 0.666
Ge 2a 0.060 0.000 0.913
Ge 2a 0.433 0.500 0.073
Ge 2a 0.499 0.500 0.405
Ge 2a 0.069 0.500 0.140
Ge 2a 0.476 0.000 0.346
Ge 2a 0.158 0.500 0.935
Ge 2a 0.120 0.000 0.916
Ge 2a 0.119 0.500 0.163
Ge 2a 0.331 0.500 0.777
Ge 2a 0.181 0.000 0.444
Ge 2a 0.249 0.000 0.666
Ge 2a 0.308 0.000 0.830
Ge 2a 0.226 0.500 0.713
Ge 2a 0.407 0.000 0.559
Ge 2a 0.370 0.500 0.541
Ge 2a 0.370 0.000 0.790
Ge 2a 0.331 0.500 0.265
Ge 2a 0.183 0.000 0.946
Ge 2a 0.249 0.000 0.293
Ge 2a 0.308 0.000 0.187
Ge 2a 0.226 0.500 0.221
Ge 2a 0.408 0.000 0.060
Ge 2a 0.370 0.500 0.041
Ge 2a 0.370 0.000 0.292
Ba has 8 neighbours at 3.25–3.91 Å (uncounted ones from 3.48); Ti has 10 to 14 neighbours at 2.51–4.20 Å (uncounted ones from 3.13); Ge has 7 to 9 neighbours at 2.50–3.73 Å (uncounted ones from 2.94).
Volume 18.57 Å³/atom. Energy +16.6 meV/atom.

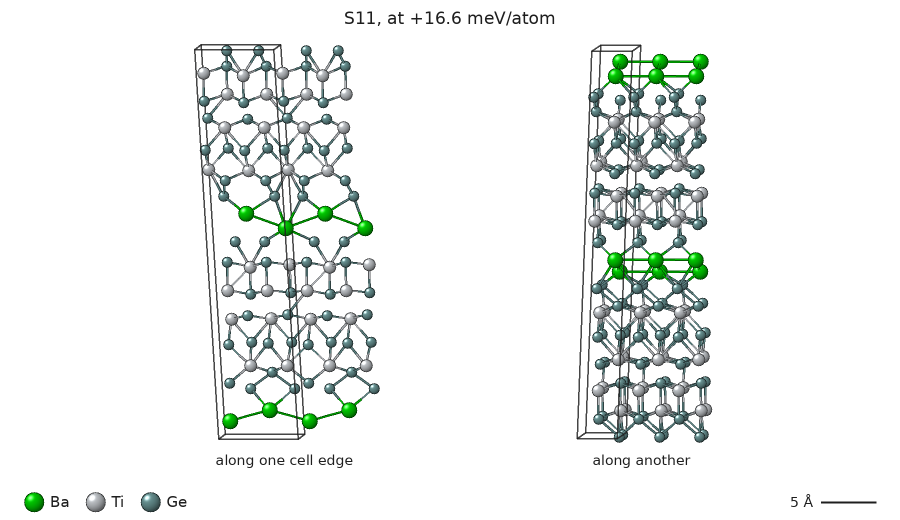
S11, at +16.6 meV/atom, seen along one cell edge (left) and along another (right), with its smallest cell outlined.

S12, with 52 atoms in the cell that was calculated:
Cm; a 71.943, b 3.692, c 7.281, α 90.0, β 94.1, γ 90.0
Ba 2a 0.520 0.000 0.644
Ba 2a 0.998 0.500 0.155
Ba 2a 0.769 0.000 0.495
Ba 2a 0.750 0.000 0.982
Ti 2a 0.573 0.000 0.364
Ti 2a 0.920 0.500 0.848
Ti 2a 0.946 0.000 0.619
Ti 2a 0.630 0.500 0.649
Ti 2a 0.573 0.000 0.850
Ti 2a 0.919 0.500 0.352
Ti 2a 0.949 0.000 0.120
Ti 2a 0.630 0.500 0.146
Ti 2a 0.822 0.500 0.531
Ti 2a 0.670 0.000 0.673
Ti 2a 0.697 0.500 0.444
Ti 2a 0.879 0.000 0.822
Ti 2a 0.823 0.500 0.032
Ti 2a 0.670 0.000 0.177
Ti 2a 0.700 0.500 0.946
Ti 2a 0.879 0.000 0.321
Ge 2a 0.538 0.500 0.315
Ge 2a 0.911 0.000 0.594
Ge 2a 0.980 0.000 0.822
Ge 2a 0.559 0.500 0.607
Ge 2a 0.956 0.500 0.870
Ge 2a 0.638 0.000 0.403
Ge 2a 0.601 0.500 0.380
Ge 2a 0.601 0.000 0.626
Ge 2a 0.567 0.500 0.098
Ge 2a 0.914 0.000 0.095
Ge 2a 0.979 0.000 0.458
Ge 2a 0.541 0.000 0.049
Ge 2a 0.956 0.500 0.380
Ge 2a 0.640 0.000 0.904
Ge 2a 0.601 0.500 0.874
Ge 2a 0.602 0.000 0.127
Ge 2a 0.811 0.000 0.780
Ge 2a 0.662 0.500 0.420
Ge 2a 0.730 0.500 0.654
Ge 2a 0.788 0.500 0.829
Ge 2a 0.707 0.000 0.697
Ge 2a 0.887 0.500 0.577
Ge 2a 0.850 0.000 0.551
Ge 2a 0.850 0.500 0.801
Ge 2a 0.811 0.000 0.268
Ge 2a 0.664 0.500 0.921
Ge 2a 0.730 0.500 0.281
Ge 2a 0.788 0.500 0.187
Ge 2a 0.707 0.000 0.206
Ge 2a 0.889 0.500 0.078
Ge 2a 0.851 0.000 0.052
Ge 2a 0.850 0.500 0.302
Ba has 8 or 9 neighbours at 3.22–4.15 Å (uncounted ones from 3.50, among them Ti); Ti has 11 to 14 neighbours at 2.51–4.22 Å (uncounted ones from 3.13); Ge has 7 to 10 neighbours at 2.51–3.72 Å (uncounted ones from 3.07).
Volume 18.55 Å³/atom. Energy +16.7 meV/atom.

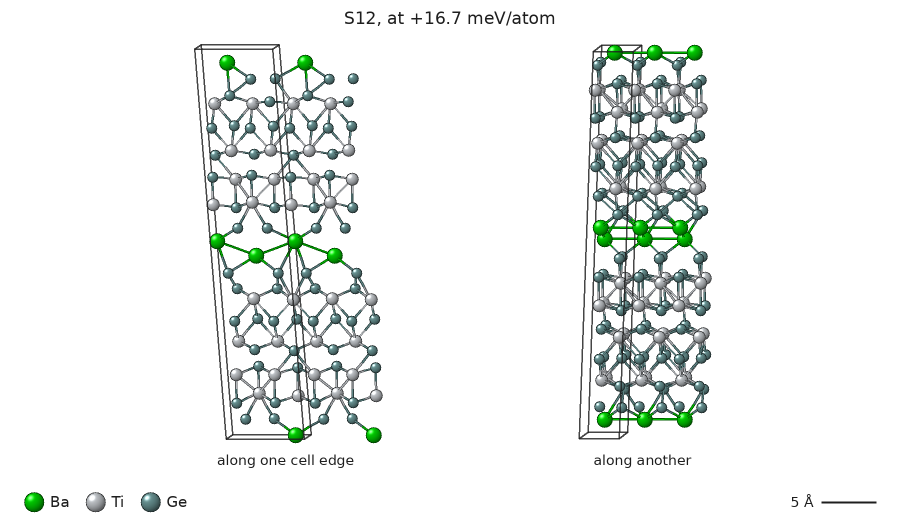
S12, at +16.7 meV/atom, seen along one cell edge (left) and along another (right), with its smallest cell outlined.

S13, with 52 atoms in the cell that was calculated:
P1; a 3.698, b 7.271, c 36.231, α 84.9, β 87.1, γ 90.0
Ba 0.023 0.222 0.955
Ba 0.492 0.699 0.005
Ba 0.766 0.496 0.462
Ba 0.749 0.980 0.499
Ti 0.575 0.826 0.852
Ti 0.414 0.882 0.162
Ti 0.942 0.657 0.103
Ti 0.131 0.122 0.738
Ti 0.574 0.318 0.853
Ti 0.414 0.378 0.162
Ti 0.939 0.154 0.108
Ti 0.131 0.624 0.738
Ti 0.318 0.543 0.357
Ti 0.671 0.161 0.658
Ti 0.200 0.935 0.598
Ti 0.874 0.842 0.242
Ti 0.319 0.044 0.354
Ti 0.671 0.657 0.658
Ti 0.197 0.433 0.604
Ti 0.874 0.347 0.242
Ge 0.038 0.800 0.923
Ge 0.908 0.625 0.174
Ge 0.972 0.366 0.042
Ge 0.064 0.066 0.873
Ge 0.449 0.918 0.089
Ge 0.640 0.881 0.719
Ge 0.103 0.849 0.795
Ge 0.603 0.096 0.795
Ge 0.067 0.562 0.866
Ge 0.905 0.123 0.178
Ge 0.972 0.998 0.042
Ge 0.541 0.546 0.918
Ge 0.449 0.408 0.089
Ge 0.639 0.380 0.721
Ge 0.102 0.345 0.795
Ge 0.603 0.598 0.795
Ge 0.808 0.790 0.377
Ge 0.165 0.903 0.670
Ge 0.229 0.648 0.539
Ge 0.285 0.834 0.423
Ge 0.707 0.687 0.585
Ge 0.383 0.603 0.223
Ge 0.846 0.569 0.300
Ge 0.346 0.817 0.299
Ge 0.808 0.278 0.377
Ge 0.163 0.402 0.674
Ge 0.229 0.275 0.539
Ge 0.285 0.193 0.423
Ge 0.707 0.196 0.585
Ge 0.382 0.102 0.226
Ge 0.846 0.069 0.299
Ge 0.346 0.321 0.299
Ba has 8 or 9 neighbours at 3.19–4.43 Å (uncounted ones from 3.49, among them Ti); Ti has 11 to 14 neighbours at 2.51–4.21 Å (uncounted ones from 3.13); Ge has 6 to 9 neighbours at 2.51–3.62 Å (uncounted ones from 2.82).
Volume 18.63 Å³/atom. Energy +17.7 meV/atom.

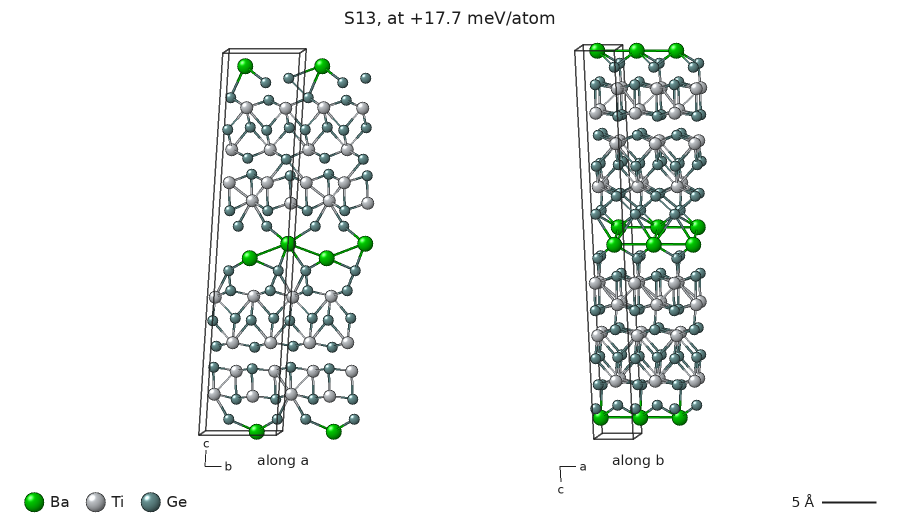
S13, at +17.7 meV/atom, seen along a (left) and along b (right), with its conventional cell outlined.

S14, with 26 atoms in the cell that was calculated:
Cm; a 36.254, b 3.683, c 7.335, α 90.0, β 99.1, γ 90.0
Ba 2a 0.277 0.000 0.525
Ba 2a 0.321 0.000 0.093
Ti 2a 0.425 0.500 0.675
Ti 2a 0.115 0.500 0.826
Ti 2a 0.176 0.000 0.611
Ti 2a 0.039 0.500 0.512
Ti 2a 0.423 0.500 0.172
Ti 2a 0.120 0.500 0.326
Ti 2a 0.179 0.000 0.126
Ti 2a 0.039 0.500 0.016
Ge 2a 0.402 0.000 0.898
Ge 2a 0.105 0.000 0.565
Ge 2a 0.236 0.000 0.878
Ge 2a 0.355 0.500 0.792
Ge 2a 0.185 0.500 0.866
Ge 2a 0.055 0.000 0.779
Ge 2a 0.482 0.000 0.719
Ge 2a 0.480 0.500 0.969
Ge 2a 0.403 0.000 0.414
Ge 2a 0.107 0.000 0.069
Ge 2a 0.241 0.500 0.155
Ge 2a 0.356 0.500 0.444
Ge 2a 0.195 0.500 0.392
Ge 2a 0.056 0.000 0.276
Ge 2a 0.480 0.000 0.218
Ge 2a 0.481 0.500 0.467
Ba has 8 or 9 neighbours at 3.19–4.22 Å (uncounted ones from 3.45); Ti has 9 to 14 neighbours at 2.49–4.08 Å (uncounted ones from 3.36); Ge has 5 to 10 neighbours at 2.49–3.65 Å (uncounted ones from 2.61).
Volume 18.60 Å³/atom. Energy +19.3 meV/atom.

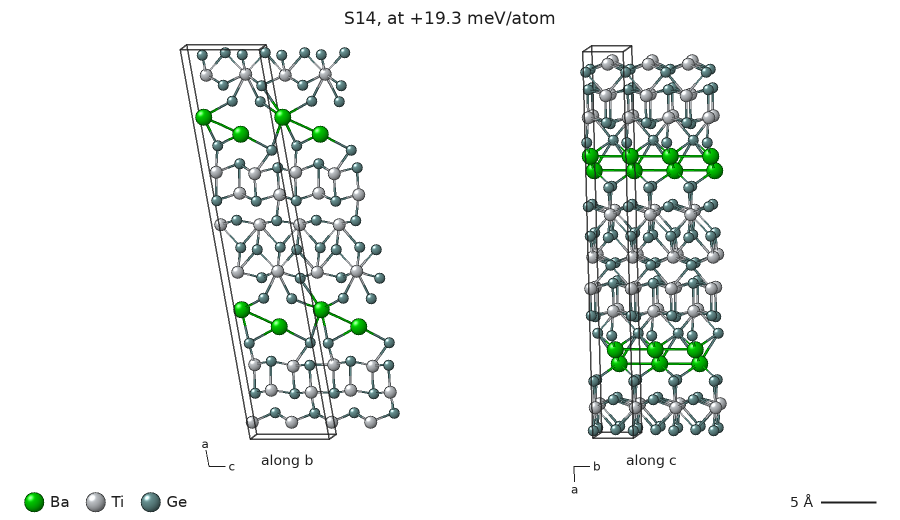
S14, at +19.3 meV/atom, seen along b (left) and along c (right), with its conventional cell outlined.

S15, with 39 atoms in the cell that was calculated:
P1; a 3.703, b 10.953, c 18.181, α 94.4, β 95.8, γ 90.0
Ba 0.220 0.053 0.377
Ba 0.671 0.727 0.284
Ba 0.670 0.370 0.283
Ti 0.319 0.957 0.576
Ti 0.509 0.842 0.959
Ti 0.062 0.020 0.066
Ti 0.930 0.818 0.800
Ti 0.316 0.628 0.571
Ti 0.508 0.506 0.957
Ti 0.067 0.693 0.075
Ti 0.930 0.487 0.800
Ti 0.316 0.285 0.571
Ti 0.509 0.171 0.959
Ti 0.067 0.350 0.076
Ti 0.930 0.156 0.800
Ge 0.798 0.790 0.536
Ge 0.993 0.003 0.927
Ge 0.128 0.918 0.199
Ge 0.251 0.778 0.442
Ge 0.582 0.863 0.105
Ge 0.446 0.991 0.832
Ge 0.874 0.973 0.687
Ge 0.373 0.805 0.687
Ge 0.788 0.472 0.516
Ge 0.996 0.671 0.933
Ge 0.123 0.537 0.188
Ge 0.241 0.544 0.422
Ge 0.579 0.524 0.099
Ge 0.447 0.657 0.835
Ge 0.872 0.637 0.685
Ge 0.372 0.471 0.683
Ge 0.797 0.108 0.532
Ge 0.996 0.336 0.933
Ge 0.128 0.155 0.199
Ge 0.756 0.270 0.446
Ge 0.582 0.187 0.105
Ge 0.447 0.325 0.834
Ge 0.871 0.306 0.682
Ge 0.373 0.141 0.686
Ba has 10 to 13 neighbours at 3.19–4.40 Å (uncounted ones from 3.48); Ti has 10 to 14 neighbours at 2.51–4.17 Å (uncounted ones from 3.19); Ge has 6 to 9 neighbours at 2.44–3.80 Å (uncounted ones from 3.19).
Volume 18.75 Å³/atom. Energy +19.7 meV/atom.

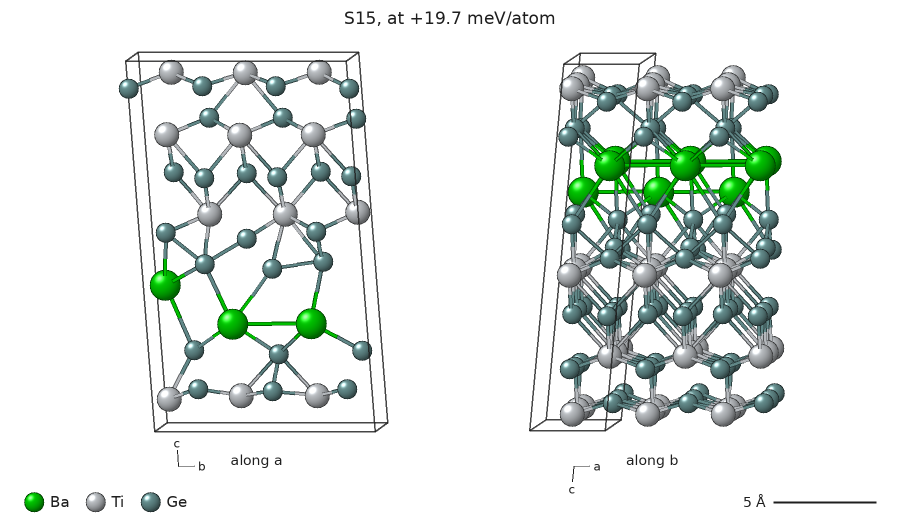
S15, at +19.7 meV/atom, seen along a (left) and along b (right), with its conventional cell outlined.

S16, with 52 atoms in the cell that was calculated:
Cm; a 35.738, b 3.677, c 14.690, α 90.0, β 90.1, γ 90.0
Ba 2a 0.808 0.500 0.247
Ba 2a 0.772 0.500 0.498
Ba 2a 0.809 0.500 0.748
Ba 2a 0.769 0.500 0.999
Ti 2a 0.661 0.000 0.261
Ti 2a 0.968 0.500 0.122
Ti 2a 0.908 0.000 0.248
Ti 2a 0.548 0.500 0.126
Ti 2a 0.663 0.000 0.502
Ti 2a 0.968 0.500 0.374
Ti 2a 0.913 0.000 0.498
Ti 2a 0.546 0.500 0.375
Ti 2a 0.660 0.000 0.746
Ti 2a 0.967 0.500 0.622
Ti 2a 0.907 0.000 0.749
Ti 2a 0.546 0.500 0.625
Ti 2a 0.968 0.500 0.877
Ti 2a 0.915 0.000 0.999
Ti 2a 0.546 0.500 0.871
Ti 2a 0.637 0.500 0.986
Ge 2a 0.680 0.500 0.137
Ge 2a 0.981 0.000 0.248
Ge 2a 0.848 0.000 0.091
Ge 2a 0.730 0.000 0.168
Ge 2a 0.895 0.500 0.121
Ge 2a 0.531 0.000 0.249
Ge 2a 0.605 0.500 0.244
Ge 2a 0.607 0.000 0.109
Ge 2a 0.684 0.500 0.379
Ge 2a 0.983 0.000 0.499
Ge 2a 0.848 0.000 0.403
Ge 2a 0.731 0.000 0.345
Ge 2a 0.895 0.500 0.375
Ge 2a 0.532 0.000 0.499
Ge 2a 0.605 0.500 0.500
Ge 2a 0.604 0.000 0.374
Ge 2a 0.683 0.500 0.625
Ge 2a 0.979 0.000 0.749
Ge 2a 0.848 0.000 0.591
Ge 2a 0.730 0.000 0.648
Ge 2a 0.894 0.500 0.622
Ge 2a 0.529 0.000 0.748
Ge 2a 0.605 0.500 0.755
Ge 2a 0.604 0.000 0.625
Ge 2a 0.692 0.000 0.996
Ge 2a 0.689 0.500 0.857
Ge 2a 0.986 0.000 0.999
Ge 2a 0.848 0.000 0.906
Ge 2a 0.734 0.000 0.824
Ge 2a 0.895 0.500 0.877
Ge 2a 0.537 0.000 0.000
Ge 2a 0.602 0.000 0.885
Ba has 8 or 10 neighbours at 3.24–3.95 Å (uncounted ones from 3.54, among them Ti); Ti has 8 to 13 neighbours at 2.50–4.05 Å (uncounted ones from 3.13); Ge has 6 to 9 neighbours at 2.50–3.79 Å (uncounted ones from 2.74).
Volume 18.56 Å³/atom. Energy +19.7 meV/atom.

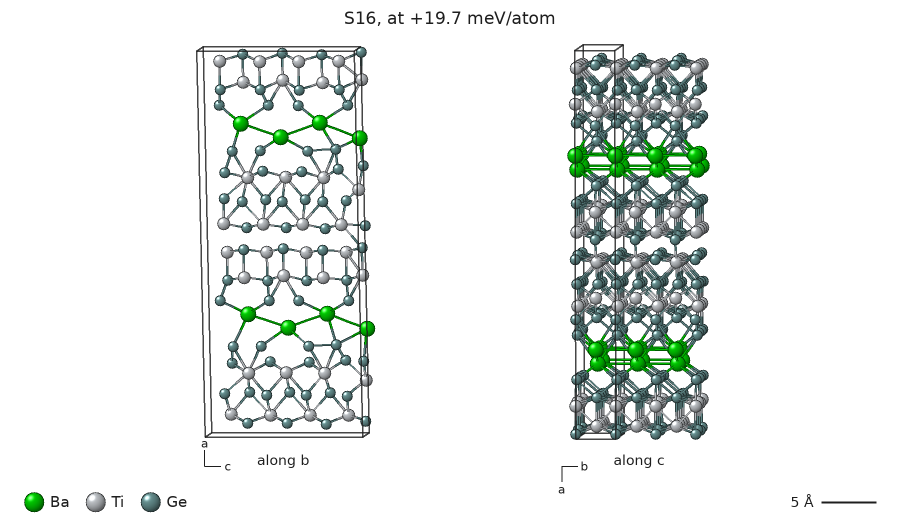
S16, at +19.7 meV/atom, seen along b (left) and along c (right), with its conventional cell outlined.

S17, with 52 atoms in the cell that was calculated:
Pm; a 7.284, b 3.701, c 35.885, α 90.0, β 92.8, γ 90.0
Ba 1b 0.324 0.500 0.959
Ba 1a 0.835 0.000 0.007
Ba 1b 0.517 0.500 0.464
Ba 1b 0.026 0.500 0.502
Ti 1b 0.606 0.500 0.856
Ti 1a 0.197 0.000 0.165
Ti 1b 0.437 0.500 0.103
Ti 1a 0.331 0.000 0.741
Ti 1b 0.113 0.500 0.856
Ti 1a 0.693 0.000 0.164
Ti 1b 0.929 0.500 0.105
Ti 1a 0.834 0.000 0.742
Ti 1a 0.491 0.000 0.359
Ti 1b 0.316 0.500 0.661
Ti 1a 0.551 0.000 0.607
Ti 1b 0.216 0.500 0.243
Ti 1a 0.991 0.000 0.356
Ti 1b 0.812 0.500 0.661
Ti 1a 0.050 0.000 0.601
Ti 1b 0.712 0.500 0.243
Ge 1a 0.635 0.000 0.923
Ge 1b 0.448 0.500 0.175
Ge 1b 0.155 0.500 0.044
Ge 1a 0.355 0.000 0.879
Ge 1a 0.172 0.000 0.095
Ge 1b 0.579 0.500 0.725
Ge 1a 0.594 0.000 0.799
Ge 1b 0.346 0.500 0.799
Ge 1a 0.870 0.000 0.869
Ge 1b 0.946 0.500 0.176
Ge 1a 0.419 0.000 0.039
Ge 1b 0.899 0.500 0.925
Ge 1a 0.686 0.000 0.091
Ge 1b 0.078 0.500 0.723
Ge 1a 0.098 0.000 0.799
Ge 1b 0.847 0.500 0.799
Ge 1b 0.240 0.500 0.379
Ge 1a 0.568 0.000 0.677
Ge 1a 0.348 0.000 0.542
Ge 1a 0.187 0.000 0.425
Ge 1b 0.301 0.500 0.588
Ge 1a 0.461 0.000 0.226
Ge 1b 0.478 0.500 0.302
Ge 1a 0.229 0.000 0.301
Ge 1b 0.752 0.500 0.379
Ge 1a 0.067 0.000 0.673
Ge 1a 0.722 0.000 0.542
Ge 1a 0.828 0.000 0.425
Ge 1b 0.792 0.500 0.588
Ge 1a 0.959 0.000 0.226
Ge 1b 0.977 0.500 0.300
Ge 1a 0.726 0.000 0.301
Ba has 8 to 10 neighbours at 3.20–4.44 Å (uncounted ones from 3.47, among them Ti); Ti has 10 to 14 neighbours at 2.51–4.29 Å (uncounted ones from 3.12); Ge has 5 to 9 neighbours at 2.51–3.62 Å (uncounted ones from 2.62).
Volume 18.58 Å³/atom. Energy +21.0 meV/atom.

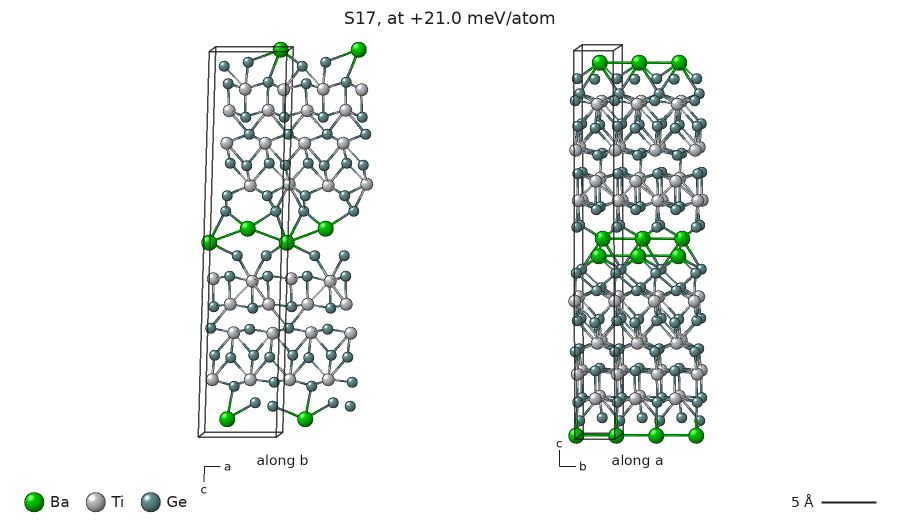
S17, at +21.0 meV/atom, seen along b (left) and along a (right), with its conventional cell outlined.

S18, with 39 atoms in the cell that was calculated:
Cm; a 35.771, b 3.696, c 11.011, α 90.0, β 91.5, γ 90.0
Ba 2a 0.262 0.000 0.823
Ba 2a 0.246 0.000 0.477
Ba 2a 0.215 0.000 0.148
Ti 2a 0.363 0.500 0.831
Ti 2a 0.055 0.500 0.844
Ti 2a 0.118 0.000 0.686
Ti 2a 0.478 0.000 0.671
Ti 2a 0.364 0.500 0.490
Ti 2a 0.059 0.500 0.512
Ti 2a 0.119 0.000 0.349
Ti 2a 0.480 0.000 0.339
Ti 2a 0.365 0.500 0.165
Ti 2a 0.059 0.500 0.180
Ti 2a 0.115 0.000 0.021
Ti 2a 0.479 0.000 0.006
Ge 2a 0.347 0.000 0.658
Ge 2a 0.046 0.000 0.677
Ge 2a 0.183 0.500 0.695
Ge 2a 0.303 0.500 0.639
Ge 2a 0.125 0.500 0.858
Ge 2a 0.495 0.500 0.838
Ge 2a 0.421 0.500 0.666
Ge 2a 0.421 0.000 0.835
Ge 2a 0.341 0.000 0.324
Ge 2a 0.047 0.000 0.344
Ge 2a 0.178 0.500 0.357
Ge 2a 0.294 0.500 0.279
Ge 2a 0.132 0.500 0.521
Ge 2a 0.497 0.500 0.507
Ge 2a 0.421 0.500 0.333
Ge 2a 0.422 0.000 0.498
Ge 2a 0.342 0.000 0.000
Ge 2a 0.044 0.000 0.012
Ge 2a 0.175 0.000 0.879
Ge 2a 0.295 0.500 0.046
Ge 2a 0.134 0.500 0.178
Ge 2a 0.496 0.500 0.175
Ge 2a 0.421 0.500 0.001
Ge 2a 0.422 0.000 0.168
Ba has 8 or 10 neighbours at 3.14–3.99 Å (uncounted ones from 3.46); Ti has 11 to 14 neighbours at 2.50–4.14 Å (uncounted ones from 3.38); Ge has 5 to 10 neighbours at 2.44–3.82 Å (uncounted ones from 2.59).
Volume 18.66 Å³/atom. Energy +21.2 meV/atom.

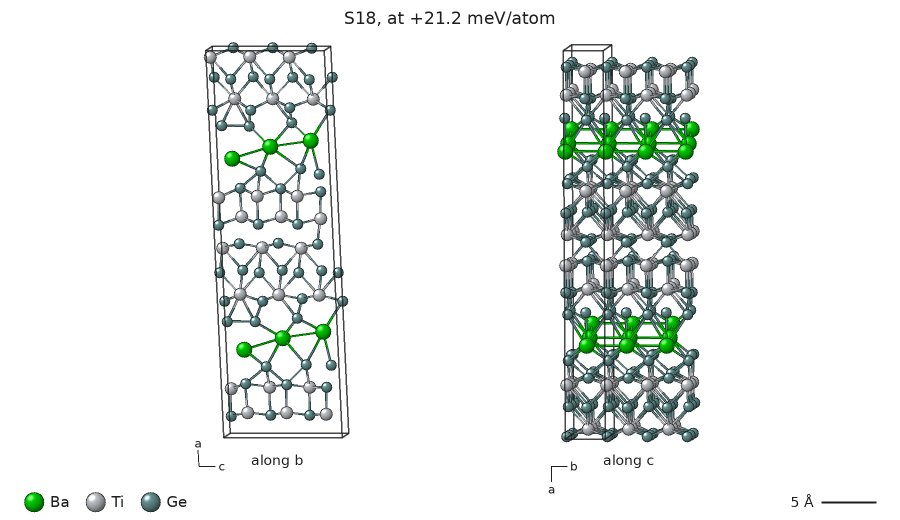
S18, at +21.2 meV/atom, seen along b (left) and along c (right), with its conventional cell outlined.

S19, with 26 atoms in the cell that was calculated:
Cm; a 36.280, b 3.704, c 7.290, α 90.0, β 94.3, γ 90.0
Ba 2a 0.761 0.000 0.917
Ba 2a 0.810 0.500 0.430
Ti 2a 0.916 0.000 0.968
Ti 2a 0.606 0.000 0.042
Ti 2a 0.665 0.500 0.813
Ti 2a 0.528 0.000 0.261
Ti 2a 0.914 0.000 0.468
Ti 2a 0.605 0.000 0.538
Ti 2a 0.668 0.500 0.305
Ti 2a 0.528 0.000 0.760
Ge 2a 0.893 0.500 0.205
Ge 2a 0.596 0.500 0.285
Ge 2a 0.726 0.500 0.594
Ge 2a 0.847 0.000 0.765
Ge 2a 0.678 0.000 0.056
Ge 2a 0.545 0.500 0.018
Ge 2a 0.971 0.000 0.240
Ge 2a 0.972 0.500 0.989
Ge 2a 0.893 0.500 0.715
Ge 2a 0.595 0.500 0.786
Ge 2a 0.730 0.000 0.330
Ge 2a 0.848 0.000 0.122
Ge 2a 0.674 0.000 0.572
Ge 2a 0.545 0.500 0.516
Ge 2a 0.971 0.000 0.738
Ge 2a 0.971 0.500 0.489
Ba has 9 or 10 neighbours at 3.18–4.42 Å (uncounted ones from 3.47, among them Ti); Ti has 11 to 14 neighbours at 2.52–4.19 Å (uncounted ones from 3.34); Ge has 5 to 9 neighbours at 2.52–3.55 Å (uncounted ones from 2.62).
Volume 18.79 Å³/atom. Energy +21.2 meV/atom.

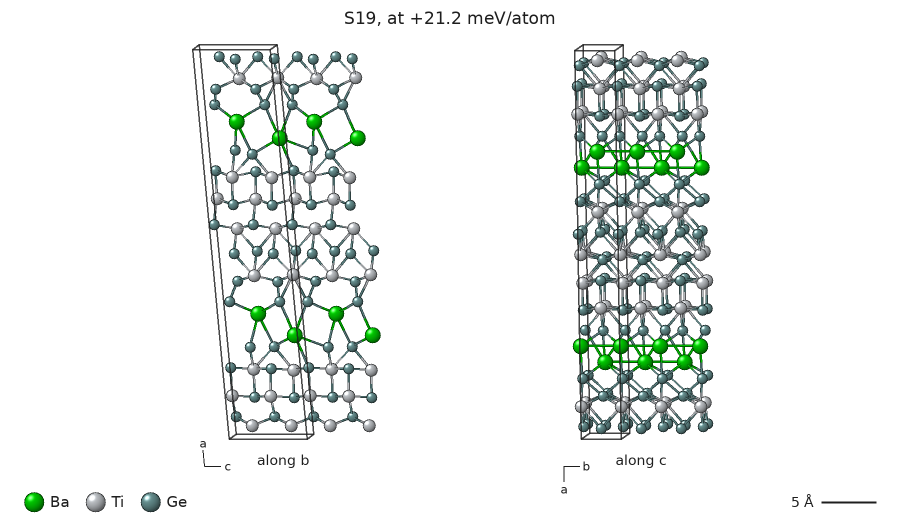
S19, at +21.2 meV/atom, seen along b (left) and along c (right), with its conventional cell outlined.

S20, with 52 atoms in the cell that was calculated:
Cm; a 35.948, b 3.694, c 14.570, α 90.0, β 91.3, γ 90.0
Ba 2a 0.410 0.000 0.245
Ba 2a 0.450 0.000 0.495
Ba 2a 0.415 0.000 0.749
Ba 2a 0.458 0.000 0.990
Ti 2a 0.308 0.500 0.760
Ti 2a 0.111 0.500 0.628
Ti 2a 0.058 0.000 0.747
Ti 2a 0.191 0.000 0.130
Ti 2a 0.306 0.500 0.014
Ti 2a 0.112 0.500 0.875
Ti 2a 0.052 0.000 0.998
Ti 2a 0.190 0.000 0.382
Ti 2a 0.304 0.500 0.264
Ti 2a 0.111 0.500 0.127
Ti 2a 0.056 0.000 0.250
Ti 2a 0.192 0.000 0.630
Ti 2a 0.304 0.500 0.509
Ti 2a 0.110 0.500 0.376
Ti 2a 0.051 0.000 0.498
Ti 2a 0.192 0.000 0.881
Ge 2a 0.330 0.000 0.630
Ge 2a 0.128 0.000 0.752
Ge 2a 0.492 0.500 0.651
Ge 2a 0.375 0.500 0.587
Ge 2a 0.038 0.500 0.624
Ge 2a 0.174 0.500 0.255
Ge 2a 0.250 0.000 0.758
Ge 2a 0.250 0.500 0.633
Ge 2a 0.320 0.000 0.885
Ge 2a 0.123 0.000 0.002
Ge 2a 0.493 0.500 0.834
Ge 2a 0.375 0.500 0.906
Ge 2a 0.040 0.500 0.869
Ge 2a 0.172 0.500 0.505
Ge 2a 0.249 0.000 0.010
Ge 2a 0.249 0.500 0.884
Ge 2a 0.323 0.000 0.147
Ge 2a 0.126 0.000 0.252
Ge 2a 0.490 0.500 0.155
Ge 2a 0.371 0.000 0.031
Ge 2a 0.038 0.500 0.125
Ge 2a 0.176 0.500 0.754
Ge 2a 0.248 0.000 0.259
Ge 2a 0.248 0.500 0.134
Ge 2a 0.326 0.000 0.389
Ge 2a 0.122 0.000 0.502
Ge 2a 0.490 0.500 0.339
Ge 2a 0.373 0.500 0.407
Ge 2a 0.037 0.500 0.370
Ge 2a 0.173 0.500 0.004
Ge 2a 0.248 0.000 0.508
Ge 2a 0.248 0.500 0.384
Ba has 8 or 12 neighbours at 3.19–4.13 Å (uncounted ones from 3.46); Ti has 8 to 14 neighbours at 2.50–4.05 Å (uncounted ones from 3.11); Ge has 4 to 10 neighbours at 2.44–3.72 Å (uncounted ones from 2.71).
Volume 18.60 Å³/atom. Energy +21.3 meV/atom.

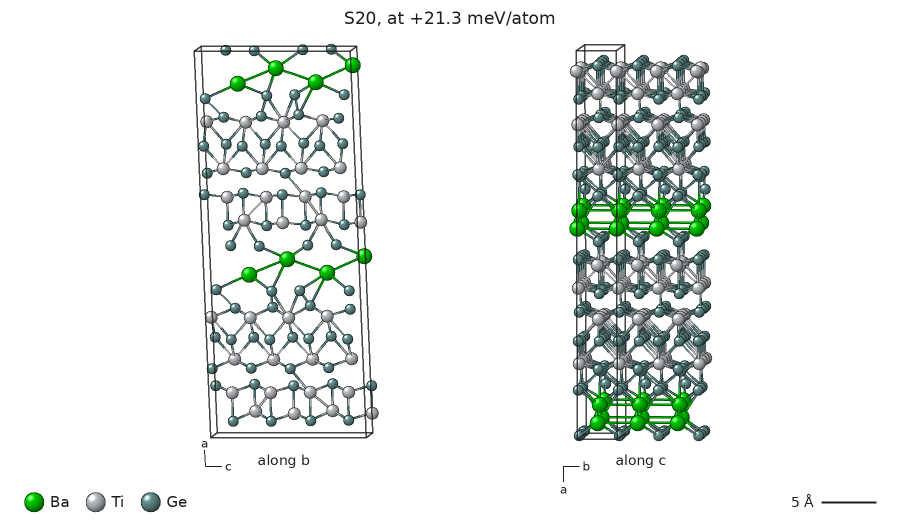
S20, at +21.3 meV/atom, seen along b (left) and along c (right), with its conventional cell outlined.

S21, with 52 atoms in the cell that was calculated:
P1; a 7.376, b 8.190, c 18.400, α 78.0, β 85.9, γ 63.4
Ba 0.731 0.712 0.479
Ba 0.051 0.308 0.386
Ba 0.156 0.822 0.485
Ba 0.525 0.300 0.408
Ti 0.508 0.906 0.183
Ti 0.731 0.100 0.802
Ti 0.611 0.885 0.683
Ti 0.616 0.272 0.957
Ti 0.757 0.405 0.189
Ti 0.480 0.601 0.796
Ti 0.846 0.400 0.680
Ti 0.368 0.769 0.957
Ti 0.005 0.911 0.183
Ti 0.231 0.096 0.805
Ti 0.088 0.913 0.678
Ti 0.116 0.272 0.957
Ti 0.257 0.407 0.186
Ti 0.983 0.597 0.796
Ti 0.338 0.412 0.688
Ti 0.867 0.769 0.958
Ge 0.144 0.128 0.229
Ge 0.857 0.338 0.823
Ge 0.386 0.001 0.559
Ge 0.610 0.648 0.319
Ge 0.701 0.158 0.660
Ge 0.989 0.036 0.923
Ge 0.874 0.214 0.074
Ge 0.749 0.964 0.071
Ge 0.887 0.643 0.229
Ge 0.610 0.835 0.825
Ge 0.536 0.450 0.562
Ge 0.914 0.035 0.320
Ge 0.465 0.673 0.648
Ge 0.740 0.537 0.922
Ge 0.625 0.711 0.074
Ge 0.999 0.463 0.073
Ge 0.631 0.132 0.229
Ge 0.358 0.335 0.828
Ge 0.935 0.220 0.558
Ge 0.099 0.679 0.324
Ge 0.236 0.159 0.666
Ge 0.491 0.035 0.925
Ge 0.373 0.214 0.073
Ge 0.249 0.964 0.071
Ge 0.377 0.639 0.230
Ge 0.106 0.836 0.822
Ge 0.158 0.428 0.558
Ge 0.437 0.000 0.323
Ge 0.969 0.675 0.645
Ge 0.237 0.540 0.923
Ge 0.124 0.713 0.073
Ge 0.499 0.463 0.073
Ba has 6 to 9 neighbours at 3.12–4.29 Å (uncounted ones from 3.39); Ti has 10 to 16 neighbours at 2.50–4.33 Å (uncounted ones from 3.11); Ge has 6 to 9 neighbours at 2.49–3.76 Å (uncounted ones from 2.67).
Volume 18.68 Å³/atom. Energy +21.7 meV/atom.

S22, with 52 atoms in the cell that was calculated:
Pm; a 7.356, b 3.670, c 35.911, α 90.0, β 95.8, γ 90.0
Ba 1a 0.184 0.000 0.781
Ba 1a 0.682 0.000 0.280
Ba 1a 0.672 0.000 0.742
Ba 1a 0.163 0.000 0.242
Ti 1b 0.141 0.500 0.631
Ti 1a 0.013 0.000 0.940
Ti 1b 0.235 0.500 0.880
Ti 1a 0.299 0.000 0.516
Ti 1b 0.610 0.500 0.134
Ti 1a 0.012 0.000 0.440
Ti 1b 0.236 0.500 0.386
Ti 1a 0.805 0.000 0.021
Ti 1a 0.515 0.000 0.941
Ti 1b 0.737 0.500 0.886
Ti 1a 0.803 0.000 0.521
Ti 1a 0.562 0.000 0.606
Ti 1b 0.111 0.500 0.137
Ti 1a 0.511 0.000 0.440
Ti 1b 0.733 0.500 0.380
Ti 1a 0.303 0.000 0.021
Ge 1a 0.358 0.000 0.663
Ge 1b 0.270 0.500 0.952
Ge 1b 0.518 0.500 0.820
Ge 1b 0.315 0.500 0.708
Ge 1a 0.974 0.000 0.867
Ge 1b 0.036 0.500 0.503
Ge 1b 0.346 0.500 0.571
Ge 1a 0.085 0.000 0.576
Ge 1a 0.865 0.000 0.157
Ge 1b 0.272 0.500 0.457
Ge 1b 0.017 0.500 0.320
Ge 1b 0.822 0.500 0.204
Ge 1a 0.980 0.000 0.367
Ge 1b 0.541 0.500 0.003
Ge 1b 0.834 0.500 0.079
Ge 1a 0.582 0.000 0.078
Ge 1b 0.621 0.500 0.662
Ge 1a 0.895 0.000 0.647
Ge 1b 0.772 0.500 0.956
Ge 1b 0.889 0.500 0.820
Ge 1b 0.965 0.500 0.699
Ge 1a 0.483 0.000 0.867
Ge 1b 0.550 0.500 0.507
Ge 1b 0.801 0.500 0.580
Ge 1a 0.378 0.000 0.157
Ge 1b 0.765 0.500 0.453
Ge 1b 0.386 0.500 0.320
Ge 1b 0.467 0.500 0.204
Ge 1a 0.472 0.000 0.367
Ge 1b 0.050 0.500 0.003
Ge 1b 0.332 0.500 0.079
Ge 1a 0.083 0.000 0.079
Ba has 8 or 10 neighbours at 3.27–3.98 Å (uncounted ones from 3.49, among them Ti); Ti has 9 to 15 neighbours at 2.51–4.19 Å (uncounted ones from 3.14); Ge has 5 to 9 neighbours at 2.49–3.69 Å (uncounted ones from 2.60).
Volume 18.55 Å³/atom. Energy +22.3 meV/atom.

S23, with 52 atoms in the cell that was calculated:
Cm; a 36.120, b 3.698, c 14.540, α 90.0, β 92.2, γ 90.0
Ba 2a 0.730 0.500 0.745
Ba 2a 0.773 0.500 0.980
Ba 2a 0.764 0.500 0.480
Ba 2a 0.718 0.000 0.208
Ti 2a 0.623 0.000 0.761
Ti 2a 0.926 0.500 0.622
Ti 2a 0.873 0.000 0.738
Ti 2a 0.506 0.500 0.628
Ti 2a 0.621 0.000 0.018
Ti 2a 0.927 0.500 0.869
Ti 2a 0.868 0.000 0.990
Ti 2a 0.508 0.500 0.878
Ti 2a 0.617 0.000 0.265
Ti 2a 0.926 0.500 0.120
Ti 2a 0.872 0.000 0.242
Ti 2a 0.506 0.500 0.126
Ti 2a 0.618 0.000 0.510
Ti 2a 0.925 0.500 0.369
Ti 2a 0.866 0.000 0.490
Ti 2a 0.504 0.500 0.379
Ge 2a 0.644 0.500 0.632
Ge 2a 0.943 0.000 0.746
Ge 2a 0.806 0.000 0.639
Ge 2a 0.689 0.000 0.589
Ge 2a 0.853 0.500 0.615
Ge 2a 0.991 0.500 0.751
Ge 2a 0.565 0.500 0.757
Ge 2a 0.564 0.000 0.632
Ge 2a 0.636 0.500 0.887
Ge 2a 0.939 0.000 0.996
Ge 2a 0.809 0.000 0.824
Ge 2a 0.691 0.000 0.905
Ge 2a 0.855 0.500 0.860
Ge 2a 0.988 0.500 0.000
Ge 2a 0.564 0.500 0.009
Ge 2a 0.565 0.000 0.883
Ge 2a 0.641 0.500 0.152
Ge 2a 0.942 0.000 0.247
Ge 2a 0.807 0.000 0.144
Ge 2a 0.687 0.500 0.032
Ge 2a 0.854 0.500 0.117
Ge 2a 0.989 0.500 0.251
Ge 2a 0.562 0.500 0.258
Ge 2a 0.563 0.000 0.133
Ge 2a 0.640 0.500 0.389
Ge 2a 0.937 0.000 0.496
Ge 2a 0.805 0.000 0.327
Ge 2a 0.686 0.000 0.412
Ge 2a 0.852 0.500 0.362
Ge 2a 0.987 0.500 0.502
Ge 2a 0.563 0.500 0.507
Ge 2a 0.562 0.000 0.383
Ba has 7 to 11 neighbours at 3.22–4.35 Å (uncounted ones from 3.46); Ti has 8 to 14 neighbours at 2.51–4.11 Å (uncounted ones from 3.11); Ge has 4 to 10 neighbours at 2.46–3.71 Å (uncounted ones from 2.71).
Volume 18.66 Å³/atom. Energy +22.5 meV/atom.

The lowest state's formation energy from the elements is -0.471 eV per atom. It lies at +76.9 meV/atom against the lowest mixture of the competing phases that were tried. At 0 K in this potential, BaTi4Ge8 is unstable against decomposition into BaGe2, Ti5Ge4 and TiGe2. In this potential, at 100, 200, 300, 450, 600, 750 and 900 K BaTi4Ge8 is unstable, and would split into BaGe2, Ti5Ge4 and TiGe2.
